# The orderings of Hf8GaMo4 on framework F2

Hf8GaMo4 is treated as an alloy, with no charges. This lists ways in which its elements can be arranged on one framework, each relaxed, atoms and cell together. These energies come from a learned interatomic potential, not from DFT, and are for static structures at zero pressure.

Framework F2 was taken from state S26. In its cell of 52 atoms, Ga, Mo and Hf share sites, which gives 610443972147084075 arrangements. With the shared sites taken as alike it has space group Im-3m, and 104 symmetry operations map the cell on itself. 1534 distinct ones were relaxed. A lattice cluster expansion proposed most of them, by importance sampling, but every energy is the potential's own.

The mean cell, in Å and degrees: a 6.787, b 8.736, c 17.246, α 89.9, β 89.9, γ 101.0
Every site is shared.
The shared sites:
1 0.306 0.230 0.577
2 0.213 0.845 0.616
3 0.152 0.617 0.038
4 0.041 0.153 0.885
5 0.328 0.308 0.769
6 0.349 0.386 0.962
7 0.021 0.077 0.692
8 0.116 0.464 0.652
9 0.250 0.998 0.001
10 0.446 0.772 0.924
11 0.426 0.693 0.730
12 0.136 0.541 0.846
13 0.230 0.920 0.807
14 0.057 0.231 0.076
15 0.174 0.691 0.230
16 0.405 0.614 0.536
17 0.289 0.157 0.387
18 0.076 0.307 0.270
19 0.093 0.383 0.463
20 0.274 0.074 0.192
21 0.368 0.460 0.153
22 0.503 0.002 0.500
23 0.194 0.771 0.424
24 0.464 0.843 0.114
25 0.383 0.538 0.349
26 0.480 0.924 0.311
27 0.809 0.228 0.577
28 0.712 0.845 0.616
29 0.655 0.618 0.039
30 0.534 0.150 0.884
31 0.823 0.307 0.769
32 0.842 0.386 0.961
33 0.519 0.077 0.692
34 0.613 0.463 0.652
35 0.748 0.002 0.999
36 0.939 0.771 0.923
37 0.921 0.691 0.731
38 0.633 0.542 0.845
39 0.731 0.923 0.806
40 0.560 0.230 0.077
41 0.670 0.691 0.232
42 0.905 0.617 0.536
43 0.792 0.154 0.386
44 0.579 0.309 0.271
45 0.599 0.382 0.463
46 0.768 0.075 0.193
47 0.863 0.461 0.153
48 0.000 0.000 0.500
49 0.690 0.768 0.422
50 0.957 0.845 0.115
51 0.886 0.539 0.348
52 0.983 0.925 0.309

Each line gives the elements on the shared sites in that order, the space group before relaxing if it isn't P1, the number of arrangements that symmetry makes the same as this one, the relaxed volume in Å³/atom, and the energy in meV per atom above the lowest state of Hf8GaMo4 that the search found. These are the 100 lowest of the 1534, in no order.

Ga Hf Mo Hf Mo Hf Hf Hf Hf Mo Mo Hf Hf Mo Hf Ga Mo Hf Hf Mo Hf Hf Hf Hf Mo Hf Ga Hf Mo Hf Mo Hf Hf Hf Hf Mo Mo Hf Hf Mo Hf Ga Mo Hf Hf Mo Hf Hf Hf Hf Mo Hf, C2/m, ×26, 19.23, +19.3
Ga Hf Mo Hf Mo Hf Hf Hf Hf Mo Ga Hf Hf Mo Mo Ga Mo Hf Hf Hf Hf Hf Hf Hf Hf Hf Ga Hf Mo Hf Mo Hf Hf Hf Hf Mo Mo Hf Hf Mo Mo Mo Mo Hf Hf Mo Hf Hf Hf Hf Mo Hf, ×104, 19.24, +21.4
Hf Hf Mo Hf Mo Hf Hf Hf Hf Mo Ga Hf Hf Mo Mo Ga Hf Hf Hf Hf Hf Mo Hf Hf Mo Hf Hf Hf Mo Mo Mo Hf Hf Hf Hf Mo Ga Hf Hf Mo Mo Ga Hf Hf Hf Mo Hf Mo Hf Hf Mo Hf, ×104, 19.25, +20.1
Mo Hf Mo Mo Mo Hf Hf Hf Hf Mo Mo Hf Hf Hf Ga Hf Mo Hf Hf Mo Hf Hf Mo Hf Hf Hf Ga Hf Mo Mo Mo Hf Hf Hf Hf Mo Mo Hf Hf Hf Ga Hf Ga Hf Hf Mo Hf Hf Mo Hf Hf Hf, ×104, 19.26, +23.3
Hf Mo Hf Mo Hf Mo Mo Mo Hf Ga Hf Hf Hf Hf Hf Hf Hf Hf Ga Hf Mo Hf Mo Mo Hf Hf Hf Mo Hf Mo Hf Mo Mo Mo Hf Ga Hf Hf Hf Hf Hf Hf Hf Hf Ga Hf Mo Hf Mo Mo Hf Hf, Cm, ×52, 19.25, +22.3
Mo Hf Hf Mo Mo Hf Hf Hf Hf Mo Ga Hf Hf Mo Mo Hf Ga Hf Hf Mo Hf Hf Mo Hf Hf Hf Mo Hf Hf Mo Mo Hf Hf Hf Hf Mo Ga Hf Hf Mo Mo Hf Ga Hf Hf Mo Hf Hf Mo Hf Hf Hf, Cm, ×52, 19.24, +22.9
Hf Mo Mo Mo Mo Hf Hf Hf Hf Mo Hf Hf Hf Mo Ga Hf Hf Hf Mo Mo Hf Hf Ga Hf Hf Hf Hf Mo Hf Mo Mo Hf Hf Hf Hf Mo Mo Hf Hf Mo Ga Hf Hf Hf Mo Mo Hf Hf Ga Hf Hf Hf, ×104, 19.25, +21.0
Hf Hf Mo Hf Mo Hf Hf Hf Hf Hf Ga Hf Hf Mo Mo Ga Hf Hf Hf Mo Hf Mo Hf Hf Mo Hf Mo Hf Mo Hf Mo Hf Hf Hf Hf Mo Ga Hf Hf Mo Mo Ga Hf Hf Hf Mo Hf Mo Hf Hf Mo Hf, ×104, 19.24, +23.3
Hf Hf Mo Mo Mo Hf Hf Hf Hf Mo Ga Hf Hf Mo Mo Ga Hf Hf Hf Mo Hf Mo Hf Hf Mo Hf Hf Hf Mo Hf Mo Hf Hf Hf Hf Mo Ga Hf Hf Mo Hf Ga Hf Hf Hf Mo Hf Mo Hf Hf Mo Hf, ×104, 19.25, +18.3
Hf Hf Mo Hf Mo Hf Hf Hf Hf Mo Ga Hf Hf Mo Mo Ga Mo Hf Hf Hf Hf Mo Hf Hf Mo Hf Hf Hf Mo Hf Mo Hf Hf Hf Hf Mo Ga Hf Hf Mo Mo Ga Hf Hf Hf Mo Hf Mo Hf Hf Mo Hf, ×104, 19.25, +20.1
Ga Mo Mo Mo Mo Hf Hf Hf Hf Mo Hf Hf Hf Mo Mo Hf Ga Hf Hf Mo Hf Hf Hf Hf Mo Hf Ga Mo Mo Mo Mo Hf Hf Hf Hf Mo Hf Hf Hf Mo Hf Hf Ga Hf Hf Hf Hf Hf Hf Hf Mo Hf, ×104, 19.25, +19.5
Hf Hf Mo Mo Hf Hf Ga Hf Hf Hf Hf Mo Hf Hf Hf Mo Hf Hf Hf Mo Mo Mo Hf Hf Ga Hf Hf Hf Mo Mo Hf Hf Ga Hf Mo Hf Hf Mo Hf Hf Hf Mo Hf Hf Hf Mo Mo Mo Hf Hf Ga Mo, ×104, 19.27, +23.9
Ga Hf Mo Hf Mo Hf Hf Hf Hf Mo Mo Hf Hf Hf Mo Hf Ga Hf Hf Mo Hf Hf Mo Hf Hf Hf Ga Hf Mo Mo Mo Hf Hf Hf Hf Mo Mo Hf Hf Mo Mo Hf Ga Hf Hf Mo Hf Hf Mo Hf Hf Hf, ×104, 19.25, +22.4
Mo Mo Mo Mo Hf Hf Hf Hf Hf Mo Hf Hf Hf Mo Mo Hf Ga Hf Hf Mo Hf Hf Ga Hf Hf Hf Mo Mo Mo Mo Hf Hf Hf Hf Hf Mo Hf Hf Hf Mo Ga Hf Mo Hf Hf Mo Hf Hf Ga Hf Hf Hf, ×104, 19.25, +22.3
Hf Hf Hf Hf Mo Mo Hf Hf Hf Ga Ga Hf Hf Hf Hf Hf Hf Mo Mo Hf Mo Mo Hf Mo Hf Mo Hf Hf Hf Hf Mo Mo Hf Hf Hf Ga Ga Hf Hf Hf Hf Hf Hf Mo Mo Hf Mo Mo Hf Mo Hf Mo, Cm, ×52, 19.25, +21.8
Hf Mo Hf Hf Hf Mo Mo Mo Hf Ga Hf Hf Hf Hf Hf Hf Hf Mo Ga Hf Mo Hf Mo Mo Hf Hf Hf Mo Hf Hf Hf Mo Mo Mo Hf Ga Hf Hf Hf Hf Hf Hf Hf Hf Ga Hf Mo Hf Mo Mo Hf Mo, ×104, 19.24, +22.7
Hf Hf Mo Hf Mo Hf Hf Hf Hf Mo Ga Hf Hf Mo Mo Ga Hf Hf Hf Mo Hf Mo Hf Hf Mo Mo Hf Hf Mo Hf Mo Hf Hf Hf Hf Mo Ga Hf Hf Hf Mo Ga Hf Hf Hf Mo Hf Mo Hf Hf Mo Hf, ×104, 19.25, +22.7
Hf Hf Hf Hf Hf Mo Mo Ga Mo Hf Hf Mo Hf Hf Hf Hf Hf Hf Mo Ga Mo Mo Mo Hf Hf Hf Hf Hf Hf Hf Hf Mo Mo Ga Mo Hf Hf Mo Hf Hf Hf Hf Hf Hf Mo Ga Mo Mo Mo Hf Hf Hf, Cm, ×52, 19.25, +19.4
Hf Mo Hf Hf Mo Mo Hf Mo Hf Mo Hf Hf Mo Hf Mo Hf Hf Mo Ga Hf Hf Hf Ga Hf Hf Hf Hf Mo Hf Hf Hf Mo Hf Mo Hf Mo Hf Hf Mo Hf Mo Hf Hf Mo Ga Hf Hf Hf Ga Mo Hf Hf, ×104, 19.23, +21.1
Hf Hf Mo Hf Mo Hf Hf Hf Hf Mo Ga Hf Hf Mo Mo Ga Hf Hf Hf Mo Hf Mo Hf Hf Mo Hf Hf Hf Mo Hf Mo Hf Hf Hf Hf Mo Ga Hf Hf Mo Mo Ga Hf Hf Hf Mo Hf Mo Hf Hf Mo Hf, C2/m, ×26, 19.26, +13.0
Mo Mo Hf Mo Hf Hf Hf Hf Hf Ga Mo Hf Hf Hf Mo Hf Ga Hf Hf Mo Mo Hf Mo Hf Hf Hf Mo Mo Hf Mo Hf Hf Hf Hf Hf Ga Mo Hf Hf Hf Mo Hf Ga Hf Hf Mo Mo Hf Mo Hf Hf Hf, Cm, ×52, 19.25, +19.5
Mo Hf Hf Mo Hf Hf Mo Hf Mo Hf Mo Mo Hf Hf Hf Ga Mo Hf Hf Mo Mo Hf Hf Hf Ga Hf Hf Hf Hf Mo Hf Hf Mo Hf Hf Hf Mo Mo Hf Hf Hf Ga Mo Hf Hf Mo Mo Hf Hf Hf Ga Hf, ×104, 19.23, +22.6
Hf Mo Hf Mo Hf Hf Hf Ga Hf Hf Hf Ga Hf Hf Hf Hf Hf Hf Mo Mo Mo Mo Hf Hf Mo Mo Hf Mo Mo Mo Hf Hf Hf Ga Hf Hf Hf Ga Hf Hf Hf Hf Hf Hf Mo Mo Mo Mo Hf Hf Hf Mo, ×104, 19.25, +20.5
Mo Mo Hf Mo Hf Hf Hf Hf Hf Mo Mo Hf Hf Mo Mo Hf Ga Hf Hf Mo Hf Hf Ga Hf Hf Hf Mo Mo Mo Mo Hf Hf Hf Hf Hf Mo Hf Hf Hf Mo Mo Hf Ga Hf Hf Mo Hf Hf Ga Hf Hf Hf, ×104, 19.23, +22.9
Hf Hf Mo Hf Mo Hf Hf Hf Hf Mo Ga Hf Hf Mo Mo Ga Hf Hf Hf Mo Hf Mo Hf Hf Mo Hf Hf Hf Mo Hf Mo Hf Mo Hf Hf Mo Ga Hf Hf Hf Mo Ga Hf Hf Hf Mo Hf Mo Hf Hf Mo Hf, ×104, 19.24, +23.4
Mo Hf Mo Mo Mo Hf Hf Hf Hf Hf Mo Hf Hf Ga Hf Hf Hf Ga Mo Hf Hf Hf Mo Hf Hf Mo Mo Mo Mo Hf Mo Hf Hf Hf Hf Hf Mo Hf Hf Ga Hf Hf Hf Ga Mo Hf Hf Hf Mo Hf Hf Mo, ×104, 19.25, +22.5
Mo Mo Mo Mo Mo Hf Hf Hf Hf Mo Mo Hf Hf Hf Mo Hf Ga Hf Hf Mo Hf Hf Ga Hf Hf Hf Mo Mo Mo Mo Hf Hf Hf Hf Hf Mo Hf Hf Hf Hf Mo Hf Ga Hf Hf Mo Hf Hf Ga Hf Hf Hf, ×104, 19.22, +20.3
Mo Mo Hf Mo Hf Hf Hf Mo Hf Mo Hf Hf Hf Ga Hf Hf Hf Mo Hf Hf Hf Hf Hf Ga Hf Mo Mo Mo Hf Mo Hf Hf Hf Mo Hf Mo Hf Mo Hf Ga Hf Hf Hf Mo Hf Hf Hf Hf Hf Ga Mo Mo, ×104, 19.22, +24.1
Hf Hf Hf Mo Hf Mo Ga Hf Hf Mo Ga Hf Hf Hf Mo Mo Mo Hf Hf Mo Hf Mo Hf Hf Hf Hf Hf Hf Hf Mo Hf Hf Ga Hf Hf Mo Ga Hf Hf Hf Mo Mo Mo Hf Hf Mo Hf Mo Hf Hf Mo Hf, ×104, 19.23, +23.6
Mo Mo Hf Mo Hf Hf Hf Mo Hf Mo Hf Hf Hf Hf Mo Hf Ga Hf Hf Mo Hf Hf Ga Hf Hf Hf Mo Mo Mo Mo Hf Hf Hf Mo Hf Mo Hf Hf Hf Mo Mo Hf Ga Hf Hf Mo Hf Hf Ga Hf Hf Hf, ×104, 19.22, +24.2
Hf Mo Mo Hf Hf Hf Hf Mo Hf Hf Hf Ga Mo Mo Hf Hf Hf Hf Hf Hf Hf Mo Hf Mo Mo Ga Hf Mo Mo Hf Hf Hf Hf Mo Hf Hf Hf Ga Mo Mo Hf Hf Hf Hf Hf Hf Hf Mo Hf Mo Mo Ga, Cm, ×52, 19.26, +23.6
Hf Hf Ga Hf Hf Hf Hf Hf Ga Hf Hf Mo Mo Hf Mo Mo Mo Hf Hf Mo Hf Mo Hf Hf Mo Hf Hf Hf Ga Hf Hf Hf Mo Mo Ga Hf Hf Mo Mo Hf Mo Mo Hf Hf Hf Mo Hf Mo Hf Hf Hf Hf, P-1, ×52, 19.22, +22.1
Hf Mo Hf Hf Mo Mo Hf Mo Hf Mo Hf Hf Hf Hf Hf Hf Hf Hf Hf Hf Ga Mo Hf Ga Mo Mo Hf Mo Hf Hf Mo Mo Hf Mo Hf Mo Hf Hf Hf Hf Hf Hf Hf Hf Hf Hf Mo Mo Hf Ga Mo Ga, ×104, 19.23, +24.0
Mo Mo Mo Hf Ga Mo Hf Hf Mo Hf Hf Hf Ga Hf Hf Mo Hf Hf Hf Hf Hf Hf Hf Hf Mo Mo Mo Mo Mo Hf Ga Mo Hf Hf Mo Hf Hf Hf Ga Hf Hf Mo Hf Hf Hf Hf Hf Hf Hf Hf Mo Mo, Cm, ×52, 19.26, +23.8
Mo Mo Hf Mo Mo Hf Hf Hf Hf Mo Mo Hf Hf Hf Mo Hf Ga Hf Hf Ga Hf Hf Mo Hf Hf Hf Mo Mo Hf Mo Mo Hf Hf Hf Hf Mo Mo Hf Hf Hf Mo Hf Ga Hf Hf Ga Hf Hf Mo Hf Hf Hf, Cm, ×52, 19.25, +18.5
Ga Mo Hf Mo Hf Hf Hf Hf Hf Mo Mo Hf Hf Hf Mo Hf Ga Hf Hf Mo Hf Hf Mo Hf Hf Hf Ga Mo Mo Mo Mo Hf Hf Hf Hf Mo Mo Hf Hf Hf Mo Hf Ga Hf Hf Mo Hf Hf Mo Hf Hf Hf, ×104, 19.23, +23.6
Hf Hf Hf Mo Hf Hf Mo Ga Hf Mo Hf Mo Hf Hf Hf Hf Hf Hf Ga Mo Mo Hf Mo Mo Hf Hf Hf Hf Hf Mo Hf Hf Mo Ga Hf Mo Hf Mo Hf Hf Hf Hf Hf Hf Ga Mo Mo Hf Mo Mo Hf Hf, Cm, ×52, 19.25, +23.1
Mo Hf Hf Hf Mo Mo Hf Hf Hf Mo Ga Hf Hf Mo Mo Ga Mo Mo Hf Hf Hf Hf Hf Hf Hf Hf Mo Hf Hf Hf Ga Mo Hf Hf Hf Mo Ga Hf Hf Mo Mo Mo Mo Mo Hf Hf Hf Hf Hf Hf Hf Hf, ×104, 19.24, +21.6
Hf Mo Hf Hf Hf Hf Hf Mo Hf Hf Hf Ga Mo Hf Hf Hf Hf Hf Mo Hf Mo Mo Hf Mo Mo Mo Hf Mo Hf Hf Hf Hf Hf Mo Hf Hf Hf Ga Mo Hf Hf Hf Hf Hf Mo Hf Ga Mo Hf Ga Mo Mo, ×104, 19.27, +21.4
Mo Mo Mo Mo Hf Hf Hf Hf Hf Mo Hf Hf Hf Mo Mo Hf Ga Hf Hf Mo Hf Hf Ga Hf Hf Hf Mo Mo Mo Mo Hf Hf Hf Hf Hf Mo Hf Hf Hf Mo Mo Hf Ga Hf Hf Mo Hf Hf Ga Hf Hf Hf, Cm, ×52, 19.25, +18.7
Mo Mo Mo Mo Mo Hf Hf Hf Hf Mo Hf Hf Hf Hf Mo Hf Ga Hf Hf Mo Hf Hf Ga Hf Hf Hf Mo Mo Mo Mo Hf Hf Hf Hf Hf Mo Mo Hf Hf Hf Mo Hf Ga Hf Hf Mo Hf Hf Ga Hf Hf Hf, ×104, 19.22, +20.6
Hf Hf Mo Hf Mo Hf Hf Hf Hf Mo Ga Hf Hf Hf Mo Ga Hf Hf Hf Mo Hf Mo Hf Hf Mo Hf Hf Hf Mo Hf Mo Hf Mo Hf Hf Mo Ga Hf Hf Mo Mo Ga Hf Hf Hf Mo Hf Mo Hf Hf Mo Hf, ×104, 19.24, +23.5
Mo Hf Ga Mo Hf Hf Hf Hf Hf Hf Hf Mo Mo Ga Mo Mo Hf Mo Hf Hf Hf Hf Hf Hf Hf Mo Mo Hf Ga Mo Hf Hf Hf Hf Hf Hf Hf Mo Mo Ga Mo Mo Hf Mo Hf Hf Hf Hf Hf Hf Hf Mo, C2/m, ×26, 19.24, +18.6
Mo Mo Hf Mo Hf Hf Hf Hf Hf Hf Hf Mo Hf Ga Hf Mo Hf Mo Hf Hf Hf Hf Hf Ga Mo Mo Mo Mo Hf Mo Hf Hf Hf Hf Hf Hf Hf Mo Hf Ga Hf Mo Hf Mo Hf Hf Hf Hf Hf Ga Mo Mo, Cm, ×52, 19.25, +21.4
Hf Mo Mo Mo Hf Hf Hf Ga Mo Hf Hf Ga Hf Hf Hf Hf Hf Hf Hf Mo Mo Hf Hf Hf Mo Mo Hf Mo Mo Mo Hf Hf Hf Ga Mo Hf Hf Ga Hf Hf Hf Hf Hf Hf Hf Mo Mo Hf Hf Hf Mo Mo, Cm, ×52, 19.26, +18.6
Hf Hf Hf Hf Hf Mo Mo Mo Hf Hf Hf Mo Mo Hf Hf Hf Hf Mo Mo Hf Hf Ga Hf Mo Hf Ga Hf Hf Hf Hf Hf Mo Mo Mo Hf Hf Hf Mo Mo Hf Hf Hf Hf Mo Mo Hf Hf Ga Hf Mo Hf Ga, Cm, ×52, 19.24, +19.7
Hf Hf Hf Hf Hf Mo Mo Hf Mo Hf Hf Mo Mo Hf Hf Mo Hf Hf Hf Hf Mo Mo Hf Mo Ga Ga Hf Hf Hf Hf Hf Hf Hf Hf Mo Hf Hf Mo Mo Hf Hf Mo Hf Hf Hf Hf Mo Mo Hf Mo Ga Ga, ×104, 19.23, +20.5
Mo Mo Hf Mo Hf Hf Hf Hf Hf Mo Mo Hf Hf Hf Mo Hf Ga Hf Hf Mo Mo Hf Ga Hf Hf Hf Mo Mo Hf Mo Hf Hf Hf Hf Hf Mo Mo Hf Hf Hf Mo Hf Ga Hf Hf Mo Mo Hf Ga Hf Hf Hf, Cm, ×52, 19.23, +24.2
Hf Mo Mo Hf Mo Hf Hf Hf Hf Mo Mo Hf Hf Mo Ga Hf Hf Hf Mo Mo Hf Hf Ga Hf Hf Hf Hf Mo Mo Mo Mo Hf Hf Hf Hf Hf Mo Hf Hf Mo Ga Hf Hf Hf Mo Mo Hf Hf Ga Hf Hf Hf, ×104, 19.25, +22.0
Hf Hf Mo Mo Hf Hf Ga Mo Mo Hf Hf Mo Hf Hf Hf Hf Hf Hf Mo Mo Mo Ga Hf Hf Mo Mo Hf Hf Hf Hf Hf Hf Ga Mo Mo Hf Hf Mo Hf Hf Hf Hf Hf Hf Mo Hf Mo Ga Hf Hf Hf Mo, ×104, 19.23, +23.6
Mo Ga Hf Hf Mo Ga Hf Hf Mo Hf Hf Hf Mo Hf Hf Hf Hf Mo Mo Hf Mo Hf Mo Mo Hf Mo Hf Ga Hf Hf Mo Ga Hf Hf Hf Hf Hf Hf Mo Hf Hf Hf Hf Hf Mo Hf Mo Hf Mo Mo Hf Hf, P-1, ×52, 19.25, +24.3
Hf Hf Mo Hf Mo Hf Mo Hf Ga Hf Mo Hf Hf Hf Ga Hf Mo Hf Mo Mo Hf Hf Mo Hf Hf Hf Hf Hf Mo Hf Mo Hf Mo Hf Ga Hf Mo Hf Hf Hf Ga Hf Mo Hf Mo Mo Hf Hf Mo Hf Hf Hf, Cm, ×52, 19.25, +20.2
Hf Hf Mo Hf Hf Hf Mo Mo Mo Hf Hf Ga Hf Hf Hf Hf Hf Hf Mo Mo Mo Ga Hf Hf Mo Mo Hf Hf Mo Hf Hf Hf Mo Mo Mo Hf Hf Ga Hf Hf Hf Hf Hf Hf Mo Hf Hf Ga Hf Hf Mo Mo, ×104, 19.27, +22.6
Mo Hf Hf Mo Hf Hf Hf Hf Hf Mo Ga Hf Hf Ga Mo Mo Mo Mo Hf Hf Hf Hf Mo Hf Hf Hf Mo Hf Hf Mo Hf Hf Hf Hf Hf Mo Ga Hf Hf Ga Mo Mo Mo Mo Hf Hf Hf Hf Mo Hf Hf Hf, C2/m, ×26, 19.31, +22.3
Ga Hf Mo Hf Mo Hf Hf Hf Hf Mo Mo Hf Hf Mo Hf Ga Mo Hf Hf Hf Hf Hf Hf Hf Mo Hf Ga Hf Mo Mo Mo Hf Hf Hf Hf Mo Mo Hf Hf Mo Hf Ga Mo Hf Hf Hf Hf Hf Hf Hf Mo Mo, ×104, 19.23, +23.4
Hf Mo Hf Hf Mo Mo Hf Mo Hf Mo Hf Hf Mo Mo Mo Hf Hf Mo Ga Hf Hf Hf Ga Hf Hf Hf Hf Mo Hf Hf Hf Mo Hf Mo Hf Mo Hf Hf Hf Hf Mo Hf Hf Mo Ga Hf Hf Hf Ga Mo Hf Hf, P-1, ×52, 19.22, +21.5
Hf Hf Mo Hf Mo Hf Hf Hf Hf Mo Ga Hf Hf Mo Mo Ga Hf Hf Hf Mo Hf Mo Hf Hf Mo Hf Mo Hf Mo Hf Mo Hf Hf Hf Hf Hf Ga Hf Hf Mo Mo Ga Hf Hf Hf Mo Hf Mo Hf Hf Mo Hf, ×104, 19.24, +23.1
Mo Mo Hf Mo Hf Hf Hf Hf Hf Mo Hf Mo Hf Hf Mo Hf Ga Hf Hf Mo Mo Hf Ga Hf Hf Hf Mo Mo Hf Mo Hf Hf Hf Hf Hf Mo Hf Mo Hf Hf Mo Hf Ga Hf Hf Mo Mo Hf Ga Hf Hf Hf, Cm, ×52, 19.24, +22.4
Mo Mo Mo Mo Mo Hf Hf Hf Hf Mo Mo Hf Hf Hf Ga Hf Hf Hf Mo Mo Hf Hf Ga Hf Hf Hf Hf Mo Mo Mo Mo Hf Hf Hf Hf Mo Hf Hf Hf Hf Ga Hf Hf Hf Mo Mo Hf Hf Ga Hf Hf Hf, ×104, 19.24, +18.1
Hf Hf Mo Hf Mo Hf Mo Hf Ga Hf Mo Hf Hf Hf Mo Hf Hf Hf Mo Mo Hf Mo Mo Hf Hf Hf Hf Hf Mo Hf Mo Hf Mo Hf Ga Hf Mo Hf Hf Hf Ga Hf Hf Hf Mo Ga Hf Mo Mo Hf Hf Hf, ×104, 19.25, +23.5
Hf Hf Mo Mo Hf Hf Mo Ga Mo Hf Hf Ga Hf Hf Hf Hf Hf Hf Mo Mo Mo Mo Hf Hf Mo Hf Hf Hf Mo Hf Hf Hf Mo Ga Mo Hf Hf Ga Hf Hf Hf Hf Hf Hf Mo Mo Hf Mo Hf Hf Mo Hf, ×104, 19.23, +24.1
Hf Hf Mo Hf Ga Hf Hf Hf Hf Mo Ga Hf Hf Mo Mo Mo Hf Hf Hf Mo Hf Mo Hf Hf Mo Hf Hf Hf Mo Hf Mo Hf Hf Hf Hf Mo Ga Hf Hf Mo Mo Ga Hf Hf Hf Mo Hf Mo Hf Hf Mo Hf, ×104, 19.26, +21.9
Hf Hf Mo Hf Mo Hf Hf Hf Hf Mo Ga Hf Hf Mo Hf Ga Hf Hf Hf Mo Hf Mo Hf Hf Mo Hf Mo Hf Mo Hf Mo Hf Hf Hf Hf Mo Ga Hf Hf Mo Mo Ga Hf Hf Hf Mo Hf Mo Hf Hf Mo Hf, ×104, 19.24, +21.7
Hf Hf Hf Hf Mo Ga Hf Hf Hf Ga Mo Hf Hf Hf Hf Hf Hf Mo Mo Hf Mo Hf Mo Mo Hf Hf Mo Hf Hf Hf Mo Ga Hf Hf Hf Ga Mo Hf Hf Hf Hf Hf Hf Mo Mo Hf Mo Hf Mo Mo Hf Mo, ×104, 19.23, +20.3
Hf Mo Hf Mo Hf Mo Mo Mo Hf Mo Hf Hf Hf Hf Mo Hf Hf Mo Ga Mo Hf Hf Ga Hf Hf Hf Hf Mo Hf Hf Hf Mo Hf Mo Hf Mo Hf Hf Hf Hf Mo Hf Hf Mo Ga Mo Hf Hf Ga Hf Hf Hf, ×104, 19.23, +22.7
Hf Hf Hf Hf Hf Mo Mo Hf Mo Hf Mo Hf Hf Hf Hf Hf Hf Mo Mo Hf Mo Ga Hf Mo Hf Ga Hf Hf Hf Hf Hf Mo Mo Hf Mo Hf Mo Hf Hf Hf Hf Hf Hf Mo Mo Hf Mo Ga Hf Mo Hf Ga, Cm, ×52, 19.24, +20.0
Hf Hf Hf Hf Hf Mo Hf Mo Hf Mo Hf Hf Mo Mo Mo Hf Hf Ga Ga Hf Hf Mo Hf Mo Hf Hf Hf Hf Hf Hf Hf Mo Hf Mo Hf Mo Hf Hf Mo Mo Hf Hf Hf Ga Ga Hf Hf Mo Hf Mo Hf Mo, ×104, 19.24, +23.7
Mo Hf Mo Mo Hf Hf Mo Hf Mo Hf Mo Hf Hf Hf Ga Hf Mo Hf Hf Ga Hf Hf Mo Hf Hf Hf Hf Hf Mo Mo Hf Hf Mo Hf Mo Hf Mo Hf Hf Hf Ga Mo Mo Hf Hf Ga Hf Hf Mo Hf Hf Hf, ×104, 19.23, +23.0
Hf Hf Hf Hf Hf Mo Hf Hf Mo Hf Hf Mo Mo Hf Hf Mo Hf Hf Hf Hf Ga Mo Hf Mo Ga Mo Hf Hf Hf Hf Hf Mo Hf Hf Mo Hf Hf Mo Mo Hf Hf Mo Hf Hf Hf Hf Ga Mo Hf Mo Ga Mo, Cm, ×52, 19.24, +21.7
Hf Hf Hf Hf Hf Mo Ga Hf Mo Hf Ga Hf Hf Hf Mo Mo Hf Mo Mo Hf Hf Mo Hf Hf Hf Mo Hf Hf Hf Hf Hf Mo Ga Hf Mo Hf Ga Hf Hf Hf Mo Mo Hf Mo Mo Hf Hf Mo Hf Hf Hf Mo, Cm, ×52, 19.27, +22.2
Ga Mo Hf Hf Mo Hf Hf Hf Hf Mo Hf Hf Mo Mo Mo Hf Mo Hf Hf Mo Hf Hf Ga Hf Hf Hf Ga Mo Hf Hf Mo Hf Hf Hf Hf Mo Hf Hf Mo Mo Mo Hf Mo Hf Hf Mo Hf Hf Ga Hf Hf Hf, C2/m, ×26, 19.23, +17.8
Hf Mo Hf Hf Mo Mo Hf Hf Hf Hf Hf Hf Mo Mo Hf Hf Hf Ga Mo Hf Hf Mo Hf Mo Hf Ga Hf Mo Hf Hf Mo Hf Hf Mo Hf Hf Hf Hf Mo Mo Hf Hf Hf Ga Mo Hf Hf Mo Hf Mo Hf Ga, ×104, 19.23, +22.9
Mo Ga Mo Mo Mo Hf Hf Hf Hf Mo Hf Hf Hf Mo Mo Hf Ga Hf Hf Mo Hf Hf Ga Hf Hf Hf Mo Mo Hf Mo Mo Hf Hf Hf Hf Mo Hf Hf Hf Hf Mo Hf Ga Hf Hf Mo Hf Hf Mo Hf Hf Hf, ×104, 19.23, +24.2
Hf Hf Mo Hf Mo Hf Hf Hf Hf Mo Ga Hf Hf Mo Mo Mo Hf Hf Hf Mo Hf Mo Hf Hf Mo Hf Hf Hf Mo Hf Ga Hf Hf Hf Hf Mo Ga Hf Hf Mo Mo Ga Hf Hf Hf Mo Hf Mo Hf Hf Mo Hf, ×104, 19.27, +21.7
Mo Mo Mo Mo Mo Hf Hf Hf Hf Mo Hf Hf Hf Hf Mo Hf Ga Hf Hf Mo Hf Hf Ga Hf Hf Hf Mo Mo Mo Mo Hf Hf Hf Hf Hf Mo Hf Hf Hf Mo Mo Hf Ga Hf Hf Mo Hf Hf Ga Hf Hf Hf, ×104, 19.23, +20.0
Hf Hf Mo Hf Mo Mo Mo Hf Mo Hf Mo Hf Hf Hf Mo Ga Hf Hf Hf Mo Hf Mo Hf Hf Hf Hf Hf Hf Mo Hf Mo Mo Mo Hf Ga Hf Mo Hf Hf Hf Mo Ga Hf Hf Hf Ga Hf Mo Hf Hf Hf Hf, ×104, 19.26, +20.2
Hf Mo Hf Hf Hf Mo Hf Mo Hf Mo Hf Hf Mo Hf Mo Hf Hf Mo Ga Hf Hf Hf Ga Mo Hf Hf Hf Mo Hf Hf Hf Mo Hf Mo Hf Mo Hf Hf Mo Hf Mo Hf Hf Mo Ga Hf Hf Hf Ga Mo Hf Hf, Cm, ×52, 19.23, +19.8
Hf Hf Ga Hf Hf Hf Hf Mo Ga Hf Hf Mo Mo Hf Mo Mo Mo Hf Hf Mo Hf Mo Hf Hf Mo Hf Hf Hf Ga Hf Hf Hf Hf Hf Ga Hf Hf Mo Mo Hf Hf Mo Mo Hf Hf Mo Hf Mo Hf Hf Mo Hf, ×104, 19.24, +22.6
Hf Hf Mo Hf Mo Hf Hf Hf Hf Mo Ga Hf Hf Mo Hf Ga Hf Hf Hf Mo Hf Mo Hf Hf Mo Hf Hf Hf Mo Hf Mo Hf Mo Hf Hf Mo Ga Hf Hf Mo Mo Ga Hf Hf Hf Mo Hf Mo Hf Hf Mo Hf, ×104, 19.24, +22.2
Hf Hf Hf Hf Hf Mo Mo Mo Hf Ga Mo Hf Hf Hf Hf Hf Mo Hf Mo Hf Ga Hf Mo Mo Hf Hf Hf Hf Hf Hf Hf Mo Mo Mo Hf Ga Mo Hf Hf Hf Hf Hf Mo Hf Mo Hf Ga Hf Mo Mo Hf Hf, Cm, ×52, 19.26, +20.8
Hf Hf Hf Hf Hf Mo Mo Ga Hf Hf Hf Mo Mo Hf Hf Hf Hf Hf Mo Hf Mo Mo Hf Mo Hf Ga Hf Hf Hf Hf Hf Mo Mo Ga Hf Hf Hf Mo Mo Hf Hf Hf Hf Hf Mo Hf Mo Mo Hf Mo Hf Ga, Cm, ×52, 19.27, +23.0
Hf Hf Mo Hf Mo Hf Hf Hf Hf Mo Ga Hf Hf Mo Mo Ga Hf Hf Hf Mo Hf Mo Hf Hf Mo Hf Hf Hf Mo Hf Mo Hf Mo Hf Hf Hf Ga Hf Hf Mo Mo Ga Hf Hf Hf Mo Hf Mo Hf Hf Mo Hf, ×104, 19.25, +23.1
Hf Hf Mo Hf Mo Hf Hf Hf Mo Hf Mo Hf Mo Mo Hf Mo Hf Hf Hf Hf Hf Mo Hf Hf Mo Mo Hf Hf Mo Hf Mo Hf Hf Hf Mo Hf Mo Hf Mo Mo Hf Ga Hf Hf Hf Hf Hf Ga Hf Hf Ga Ga, ×104, 19.25, +23.3
Mo Ga Mo Hf Mo Mo Hf Hf Mo Hf Hf Hf Ga Hf Hf Hf Hf Mo Mo Hf Hf Hf Hf Hf Hf Mo Mo Ga Mo Hf Mo Hf Hf Hf Mo Hf Hf Hf Ga Hf Hf Hf Hf Mo Mo Hf Hf Hf Mo Hf Hf Mo, ×104, 19.23, +22.4
Hf Mo Hf Hf Hf Mo Hf Mo Hf Mo Hf Hf Hf Hf Mo Hf Hf Mo Ga Hf Hf Hf Ga Mo Hf Hf Hf Mo Hf Hf Mo Mo Hf Mo Hf Mo Hf Hf Mo Hf Mo Hf Hf Mo Ga Hf Hf Hf Ga Mo Hf Hf, ×104, 19.23, +22.3
Hf Hf Hf Hf Mo Ga Hf Mo Hf Hf Hf Hf Mo Hf Hf Hf Hf Hf Mo Hf Mo Mo Hf Mo Mo Ga Hf Hf Hf Hf Mo Ga Hf Mo Hf Hf Hf Hf Mo Hf Hf Hf Hf Hf Mo Hf Mo Mo Hf Mo Mo Ga, Cm, ×52, 19.28, +20.1
Hf Hf Mo Mo Hf Hf Mo Hf Hf Hf Mo Mo Hf Hf Hf Ga Hf Hf Hf Mo Mo Mo Hf Hf Ga Hf Hf Hf Mo Mo Hf Hf Mo Hf Mo Hf Mo Hf Hf Hf Hf Ga Hf Hf Hf Mo Mo Mo Hf Hf Ga Hf, ×104, 19.25, +23.9
Ga Mo Mo Mo Mo Hf Hf Hf Hf Hf Hf Hf Hf Mo Hf Hf Ga Hf Hf Mo Hf Hf Hf Hf Mo Hf Ga Mo Mo Mo Mo Hf Hf Hf Hf Mo Hf Hf Hf Mo Mo Hf Ga Hf Hf Mo Hf Hf Hf Hf Mo Hf, ×104, 19.25, +20.1
Ga Ga Hf Hf Mo Hf Hf Hf Hf Hf Hf Hf Mo Mo Mo Hf Mo Mo Hf Hf Hf Hf Mo Mo Hf Hf Ga Ga Hf Hf Mo Hf Hf Hf Hf Mo Hf Hf Mo Mo Mo Hf Mo Hf Hf Hf Hf Hf Mo Mo Hf Hf, ×104, 19.23, +21.3
Mo Hf Mo Hf Mo Hf Hf Hf Hf Mo Ga Hf Hf Mo Hf Ga Hf Hf Hf Mo Hf Mo Hf Hf Mo Hf Hf Hf Mo Hf Mo Hf Hf Hf Hf Mo Ga Hf Hf Mo Mo Ga Hf Hf Hf Mo Hf Mo Hf Hf Mo Hf, ×104, 19.24, +21.8
Hf Hf Mo Mo Mo Hf Hf Hf Hf Mo Ga Hf Hf Mo Mo Ga Hf Hf Hf Mo Hf Mo Hf Hf Mo Hf Hf Hf Mo Hf Mo Hf Hf Hf Hf Mo Ga Hf Hf Hf Mo Ga Hf Hf Hf Mo Hf Mo Hf Hf Mo Hf, ×104, 19.25, +20.1
Ga Hf Mo Hf Mo Hf Hf Hf Ga Hf Mo Hf Hf Hf Mo Mo Mo Hf Hf Mo Hf Hf Hf Hf Mo Hf Ga Hf Mo Hf Mo Hf Hf Hf Ga Hf Mo Hf Hf Hf Mo Mo Mo Hf Hf Mo Hf Hf Hf Hf Mo Hf, Cm, ×52, 19.25, +22.0
Hf Hf Hf Hf Mo Mo Hf Mo Ga Hf Hf Hf Ga Hf Mo Hf Hf Hf Mo Mo Mo Mo Hf Hf Hf Hf Hf Mo Hf Hf Mo Mo Hf Mo Ga Hf Hf Hf Ga Hf Hf Hf Hf Hf Mo Mo Mo Mo Hf Hf Hf Hf, ×104, 19.23, +22.8
Hf Hf Hf Hf Hf Mo Mo Hf Mo Hf Hf Mo Mo Hf Hf Mo Hf Mo Hf Hf Hf Ga Hf Mo Hf Ga Hf Hf Hf Hf Hf Mo Mo Mo Mo Hf Hf Mo Mo Hf Hf Mo Hf Mo Hf Hf Hf Ga Hf Hf Hf Ga, ×104, 19.25, +19.0
Hf Hf Mo Hf Hf Hf Hf Ga Ga Hf Hf Mo Mo Hf Hf Hf Hf Hf Mo Mo Hf Mo Hf Hf Mo Hf Hf Hf Mo Hf Hf Hf Hf Ga Ga Hf Hf Mo Mo Hf Hf Hf Hf Hf Mo Mo Mo Mo Hf Hf Mo Mo, ×104, 19.27, +23.5
Mo Mo Hf Hf Ga Mo Hf Hf Hf Mo Hf Hf Mo Mo Mo Hf Hf Mo Hf Hf Hf Hf Ga Mo Hf Hf Mo Mo Hf Hf Ga Mo Hf Hf Hf Mo Hf Hf Hf Hf Mo Hf Hf Mo Hf Hf Hf Hf Ga Mo Hf Hf, ×104, 19.28, +22.8
Mo Mo Mo Mo Mo Hf Hf Hf Hf Hf Mo Hf Hf Ga Hf Hf Hf Ga Mo Hf Hf Hf Mo Hf Hf Mo Mo Hf Mo Hf Mo Hf Hf Hf Hf Hf Mo Hf Hf Ga Hf Hf Hf Ga Mo Hf Hf Hf Mo Hf Hf Mo, ×104, 19.25, +22.2
Mo Mo Hf Hf Ga Mo Hf Hf Mo Hf Hf Hf Ga Hf Hf Mo Hf Mo Hf Hf Hf Hf Hf Hf Mo Mo Mo Mo Hf Hf Ga Mo Hf Hf Mo Hf Hf Hf Ga Hf Hf Mo Hf Mo Hf Hf Hf Hf Hf Hf Mo Mo, Cm, ×52, 19.25, +20.9
Ga Mo Hf Hf Ga Mo Hf Hf Hf Mo Hf Hf Mo Hf Mo Hf Hf Mo Hf Hf Hf Hf Mo Mo Hf Hf Ga Mo Hf Hf Ga Mo Hf Hf Hf Mo Hf Hf Mo Mo Mo Hf Hf Mo Hf Hf Hf Hf Mo Hf Hf Hf, ×104, 19.24, +24.1
Mo Mo Mo Hf Hf Hf Hf Mo Ga Hf Hf Mo Ga Hf Hf Hf Hf Hf Hf Hf Mo Hf Hf Hf Mo Mo Mo Mo Mo Hf Hf Hf Hf Mo Ga Hf Hf Mo Ga Hf Hf Hf Hf Hf Hf Hf Mo Hf Hf Hf Mo Mo, Cm, ×52, 19.24, +20.6

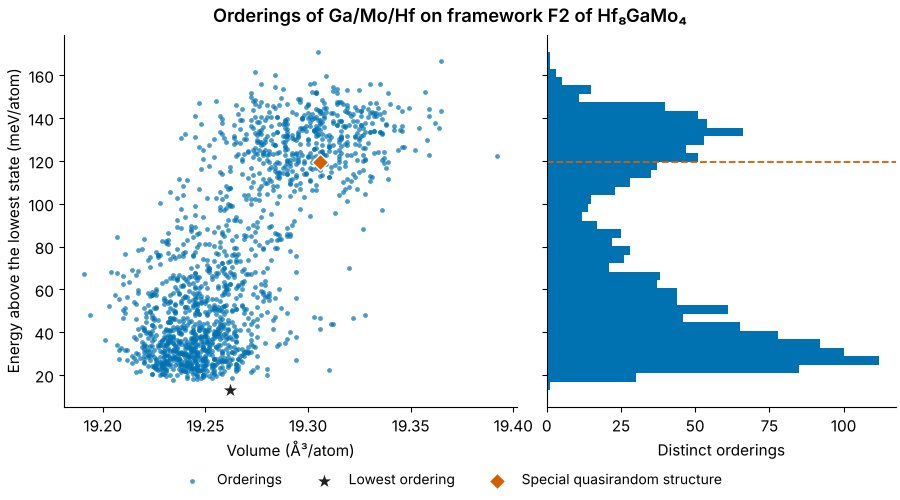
A sample of 1,534 orderings of Ga/Mo/Hf in the 52-atom cell of framework F2, weighted towards low energies, lies from +13.0 to +171.0 meV/atom once relaxed. The special quasirandom structure lies at +119.3.
